# Inelastic neutron scattering: KRbNb3TlO9, polymorph S1518

The nominal charges in KRbNb3TlO9 are K +1, Rb +1, Nb +5, Tl +1 and O -2.

The phonons here are calculated in the learned interatomic potential that was used for the structure search.

A neutron that creates a phonon loses that phonon's energy, so the scattering at each momentum transfer Q maps the spectrum. For one mode of angular frequency ω and eigenvector e, the strength is |Σ b·exp(−Q·U·Q/2)·(Q·e)/√m|²·(n + 1)·ħ/(2ω). Σ runs over the primitive cell's N atoms, b is the natural element's coherent scattering length in pymatgen's table, U the atom's mean square displacement, m its mass and n the mode's occupation. The dynamical matrix is taken at Q with the atoms' positions in its phases, so e already holds the phase factor through which the atoms interfere. S(Q, E) is the sum of the strengths in an energy bin, averaged over the directions of Q, and divided by N and by the bin's width. Modes under 0.1 THz are left out.

## Polymorph S1518

The phonons are the learned potential's, from a supercell of 3060 atoms. In each of 40 shells of Q, 0.25 1/Å thick, 100 vectors were drawn at random. The table gives S(Q, E) in thousandths of fm² per meV and atom, averaged over ranges of Q in 1/Å. Empty rows are skipped. Below the optical modes the scattering comes from few of the vectors, and is the least sure. Warming fills the low modes, but its thermal factor also weakens every one-phonon line, so the warm spectrum can lie under the cold one at high energies.

| Energy (meV) | 20 K, Q 0 to 2 | 20 K, Q 2 to 4 | 20 K, Q 4 to 6 | 20 K, Q 6 to 8 | 20 K, Q 8 to 10 | 300 K, Q 2 to 10 |
| --- | --- | --- | --- | --- | --- | --- |
| 0.0 to 2.6 | 0.1 | 0.3 | 10.9 | 3.2 | 10.5 | 55.3 |
| 2.6 to 5.2 | 0.1 | 2.5 | 7.0 | 4.1 | 13.4 | 33.4 |
| 5.2 to 7.8 | 0.4 | 7.9 | 21.5 | 46.5 | 52.8 | 105.4 |
| 7.8 to 10.5 | 2.0 | 18.3 | 50.4 | 96.8 | 144.5 | 192.5 |
| 10.5 to 13.1 | 0.8 | 8.0 | 23.1 | 52.5 | 68.8 | 84.2 |
| 13.1 to 15.7 | 1.2 | 14.2 | 38.6 | 78.9 | 103.4 | 112.2 |
| 15.7 to 18.3 | 1.7 | 18.9 | 44.4 | 92.6 | 138.0 | 124.8 |
| 18.3 to 20.9 | 1.8 | 15.4 | 40.7 | 81.1 | 118.7 | 98.8 |
| 20.9 to 23.5 | 1.7 | 13.7 | 41.0 | 76.0 | 117.3 | 88.1 |
| 23.5 to 26.1 | 1.9 | 17.4 | 49.2 | 82.9 | 119.7 | 90.6 |
| 26.1 to 28.8 | 2.0 | 16.3 | 42.1 | 82.3 | 109.8 | 79.7 |
| 28.8 to 31.4 | 0.9 | 12.3 | 37.0 | 62.3 | 91.7 | 61.1 |
| 31.4 to 34.0 | 0.9 | 12.8 | 35.9 | 72.7 | 98.0 | 63.0 |
| 34.0 to 36.6 | 1.6 | 21.7 | 53.9 | 98.9 | 149.2 | 89.8 |
| 36.6 to 39.2 | 1.9 | 21.4 | 50.3 | 88.6 | 136.3 | 79.9 |
| 39.2 to 41.8 | 2.5 | 16.3 | 42.5 | 74.6 | 104.1 | 62.1 |
| 41.8 to 44.4 | 2.0 | 13.6 | 33.7 | 57.8 | 93.6 | 50.4 |
| 44.4 to 47.1 | 2.1 | 10.1 | 26.2 | 47.6 | 68.3 | 37.8 |
| 47.1 to 49.7 | 1.8 | 6.0 | 18.0 | 31.9 | 50.1 | 25.7 |
| 49.7 to 52.3 | 2.3 | 9.2 | 22.6 | 40.5 | 58.0 | 31.2 |
| 52.3 to 54.9 | 1.9 | 10.0 | 21.8 | 41.1 | 64.2 | 32.5 |
| 54.9 to 57.5 | 0.0 | 0.1 | 0.0 | 0.4 | 0.1 | 0.1 |
| 60.1 to 62.7 | 0.1 | 0.2 | 2.1 | 2.3 | 4.7 | 2.1 |
| 62.7 to 65.4 | 1.0 | 3.7 | 11.9 | 20.7 | 27.5 | 14.8 |
| 65.4 to 68.0 | 0.9 | 4.2 | 9.4 | 20.3 | 27.9 | 14.2 |
| 68.0 to 70.6 | 0.2 | 2.6 | 6.5 | 10.6 | 21.6 | 9.4 |
| 70.6 to 73.2 | 0.5 | 3.6 | 8.8 | 14.7 | 23.6 | 11.5 |
| 73.2 to 75.8 | 0.4 | 3.3 | 8.8 | 15.9 | 24.0 | 11.7 |
| 75.8 to 78.4 | 0.4 | 4.4 | 10.7 | 18.2 | 29.1 | 14.0 |
| 78.4 to 81.0 | 0.2 | 3.9 | 11.1 | 17.0 | 30.6 | 14.0 |
| 81.0 to 83.7 | 0.0 | 0.0 | 0.0 | 0.0 | 0.0 | 0.0 |
| 83.7 to 86.3 | 0.0 | 0.0 | 0.2 | 0.0 | 0.0 | 0.0 |
| 86.3 to 88.9 | 0.0 | 0.0 | 0.0 | 0.0 | 0.0 | 0.0 |
| 88.9 to 91.5 | 0.0 | 0.0 | 0.0 | 0.0 | 0.1 | 0.0 |
| 91.5 to 94.1 | 0.0 | 0.0 | 0.2 | 0.0 | 0.0 | 0.1 |
| 94.1 to 96.7 | 0.0 | 0.0 | 0.0 | 0.1 | 0.0 | 0.0 |
| 96.7 to 99.3 | 0.0 | 0.1 | 0.1 | 0.3 | 0.4 | 0.2 |
| 99.3 to 102.0 | 0.3 | 1.2 | 2.7 | 5.6 | 8.0 | 3.8 |
| 102.0 to 104.6 | 0.5 | 2.4 | 5.6 | 9.6 | 18.1 | 7.7 |
| 104.6 to 107.2 | 0.9 | 3.4 | 8.3 | 14.5 | 20.5 | 10.2 |
| 107.2 to 109.8 | 0.8 | 1.9 | 4.9 | 9.6 | 15.6 | 6.9 |
| 109.8 to 112.4 | 0.1 | 0.1 | 0.8 | 0.8 | 2.5 | 0.9 |

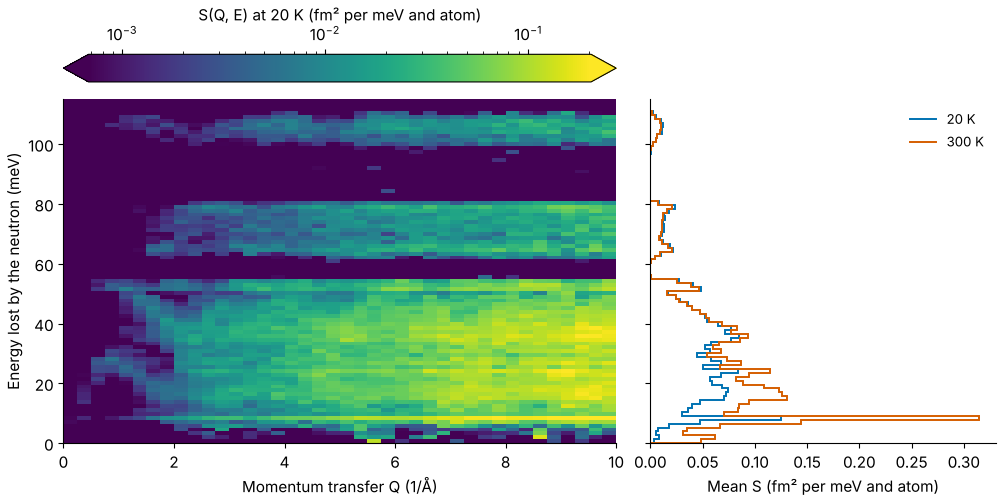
The coherent one-phonon scattering by a powder of S1518 at 20 K (left, on a logarithmic scale), and its mean over Q from 2 to 10 1/Å at two temperatures (right). The speckle comes from sampling 100 vectors in each shell of Q.

These are the peaks of the mean spectrum at 20 K. A peak is a bin, 1.31 meV wide, that stands over three combined standard errors above the dip between it and any higher one. The search starts after the first bin that lies wholly above 0.1 THz, and at most the ten highest are listed.

| Energy (meV) | THz | S (fm² per meV and atom) | Standard error of S over ten batches of directions |
| --- | --- | --- | --- |
| 8.5 | 2.05 | 0.1250 | ±0.0024 |
| 17.6 | 4.27 | 0.0746 | ±0.0017 |
| 24.2 | 5.85 | 0.0843 | ±0.0024 |
| 26.8 | 6.48 | 0.0676 | ±0.0029 |
| 35.9 | 8.69 | 0.0851 | ±0.0018 |
| 51.6 | 12.49 | 0.0482 | ±0.0010 |
| 64.7 | 15.65 | 0.0220 | ±0.0017 |
| 79.1 | 19.12 | 0.0233 | ±0.0010 |
| 106.5 | 25.76 | 0.0120 | ±0.0009 |

## Limits

The bars cover the sampling alone. Incoherent scattering, absorption, scattering by several phonons and the modes' widths are left out, as is which Q and E an instrument can reach. In the learned potential S1518 doesn't keep DFT's structure (Cm). Relaxed and then shaken, it falls by a further 0.7 meV per atom to a distorted one (P1), and its phonons are those of that structure. With the force constants interpolated between the supercell's own wave vectors, S1518 has imaginary modes down to 0.88i THz, which are left out of any sum that meets them. At q = (−5/23, 3/23, 2/23) in the conventional cell's reciprocal axes, interpolation gives 0.88i THz, and a supercell that holds that wave vector gives 0.53 THz. So that mode is an artefact of the interpolation. False softness tends to overstate the atoms' thermal motion, and makes other values that hang on the lowest modes less sure. No separate long-range electric term is added to the phonons, so the splitting of longitudinal from transverse optical modes is missing at Γ and rough near it.
